# Bound pairs of defects: Ca3Sc2P4O16, polymorph F1

The nominal charges in Ca3Sc2P4O16 are Ca +2, Sc +3, P +5 and O -2.

Defects of opposite charge attract, and two antisites that undo each other can sit side by side. So the cheapest neutral exchanges or pairs of vacancies were put in one cell and relaxed, the first on its chosen site and the second on the nearest site of its kind. A vacancy near its own interstitial wasn't tried. Such a pair may heal, but where it doesn't it can be much cheaper than the two apart. Such a cell is neutral, but its dipole still meets its images. That is taken away as for two point charges, of the size that the two have when apart, in the static permittivity, and half of it joins the error bar, taken at their nominal charges if those are larger.

The supercell of 100 atoms, the settings of VASP's r²SCAN+rVV10, the formation energy and the crystal's chemical potentials are those of the native point defects. There the perfect cell's energy was −998.1043 eV, and HSE06's band edges gave E_v = 0.558 eV and a gap of 6.45 eV.

## The Ca-on-Sc antisite with the Sc-on-Ca antisite

The two sites are 3.26 Å apart in the perfect crystal. VASP printed this energy after each step of the relaxation, in eV, and then these last iterations.

```
   1 F= -.99468216E+03 E0= -.99468216E+03  d E =-.265372E-56
   1 F= -.99700411E+03 E0= -.99700411E+03  d E =-.997004E+03
   2 F= -.99615447E+03 E0= -.99615447E+03  d E =-.996154E+03
   3 F= -.99732844E+03 E0= -.99732844E+03  d E =-.997328E+03
   4 F= -.99741987E+03 E0= -.99741987E+03  d E =-.997420E+03
   5 F= -.99724883E+03 E0= -.99724883E+03  d E =-.997249E+03
   6 F= -.99752069E+03 E0= -.99752069E+03  d E =-.997521E+03
   7 F= -.99753180E+03 E0= -.99753180E+03  d E =-.997532E+03
   8 F= -.99750088E+03 E0= -.99750088E+03  d E =-.997501E+03
   9 F= -.99758374E+03 E0= -.99758374E+03  d E =-.997584E+03
  10 F= -.99755275E+03 E0= -.99755275E+03  d E =-.997553E+03
  11 F= -.99760065E+03 E0= -.99760065E+03  d E =-.997601E+03
  12 F= -.99759086E+03 E0= -.99759086E+03  d E =-.997591E+03
  13 F= -.99758689E+03 E0= -.99758689E+03  d E =-.997587E+03
  14 F= -.99757464E+03 E0= -.99757464E+03  d E =-.997575E+03
  15 F= -.99757848E+03 E0= -.99757848E+03  d E =-.997578E+03
  16 F= -.99755822E+03 E0= -.99755822E+03  d E =-.997558E+03
  17 F= -.99760368E+03 E0= -.99760368E+03  d E =-.997604E+03
  18 F= -.99754737E+03 E0= -.99754737E+03  d E =-.997547E+03
   1 F= -.99760344E+03 E0= -.99760344E+03  d E =-.719232E-13

       N       E                     dE             d eps       ncg     rms          rms(c)
...
DAV:   6    -0.997614053363E+03    0.18298E-01   -0.87908E-02  1080   0.747E-01    0.498E-01
DAV:   7    -0.997606586900E+03    0.74665E-02   -0.29479E-02  1032   0.637E-01    0.275E-01
DAV:   8    -0.997602677339E+03    0.39096E-02   -0.21437E-02  1080   0.606E-01    0.146E-01
DAV:   9    -0.997603902372E+03   -0.12250E-02   -0.16193E-02   888   0.282E-01    0.212E-01
DAV:  10    -0.997603549664E+03    0.35271E-03   -0.20787E-03   880   0.132E-01    0.112E-01
DAV:  11    -0.997603442590E+03    0.10707E-03   -0.59758E-04   440   0.749E-02
   1 F= -.99760344E+03 E0= -.99760344E+03  d E =-.719232E-13

  free  energy   TOTEN  =      -997.60344259 eV
  energy  without entropy=     -997.60344259  energy(sigma->0) =     -997.60344259
```

With the other k-point the same atoms gave this.

```
   1 F= -.99756474E+03 E0= -.99756474E+03  d E =-.493671E-13
```

Among the native defects, the two relaxed states gave these values.

| State | E_defect − E_perfect (eV) | Far atoms' constant (V) | E_corr (eV) | E_f against the pure elements, at E_F = 0 (eV) |
|---|---|---|---|---|
| Ca-on-Sc antisite at −1 | 9.469 | −0.015 | 0.172 | 4.75 |
| Sc-on-Ca antisite at +1 | −8.784 | 0.010 | 0.177 | −3.71 |

The pair's cell lies −997.6034 − (−998.1043) = 0.501 eV from the perfect one, and its largest force ended at 0.233 eV/Å. The relaxation and the second sampling of k took 43 min of wall time on 16 CPU cores. Far apart the two are cheapest at charges −1 and +1, where they cost (9.469) + (0.172) + (−8.784) + (0.177) = 1.035 eV, counting each one's difference and its correction. Two such point charges attract by 0.495 eV among their images and by 0.475 eV alone, so +0.020 eV is added to the pair's cell. Their binding energy is 1.035 − (0.521) = 0.51 ± 0.08 eV, where a positive value means that they attract. The error bar covers the k-points, the corrections and the three relaxations, and leaves out strain between images and the functional. An exchange adds and removes nothing, so the pair costs 0.52 eV under any conditions.

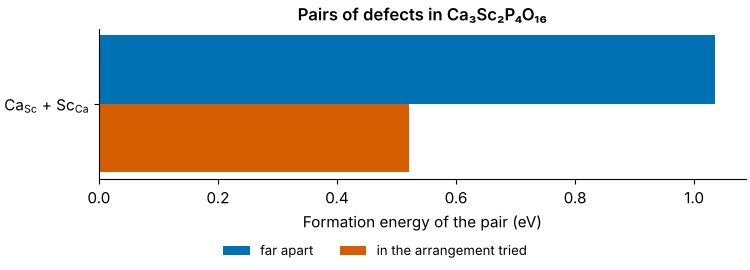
Each neutral pair's formation energy with its two defects far apart, and with the second on the nearest site of its kind to the first one's chosen site, which needn't be the closest pair in the crystal. The difference is their binding energy. A subscript is the site.

One arrangement of each pair was tried: the first defect on its chosen site, and the second on the nearest to that, which needn't be its own best. Another may bind more strongly.
